# The electronic structure of Cs3MgZnNiF9, state by state (part 2 of 3)

The nominal charges in Cs3MgZnNiF9 are Cs +1, Mg +2, Zn +2, Ni +2 and F -1. A search with a learned interatomic potential found its low states, of which a few were chosen to stand for the rest. The states were relaxed in DFT (VASP 6.6.1, r²SCAN+rVV10, PAW, a cutoff of 600 eV, no spin-orbit coupling and no U), keeping their symmetry. They were picked by the potential's energies, as the lowest states of the close polymorphs and of some unlike ones, with samples of the orderings, so some low states are left out. The relaxations used a coarser k-mesh than the final energies and bands. Spins started parallel, so other magnetic orders weren't tried here. A structure is given by its space group, its conventional cell in Å and degrees, and one atom of each site, with its Wyckoff position and fractional coordinates. Wave vectors and meshes refer to the primitive cell that was calculated, which isn't always the one printed. An atom's neighbours are those within 1.2 times the distance of its nearest, with each distance scaled by the two atoms' covalent radii, and any within the sum of those radii.

F2-1, one ordering of polymorph F2, has 60 atoms in the cell that was calculated.
Its relaxation, from the learned potential's structure, with the volume in Å³/atom, the pressure in GPa, the largest force in eV/Å and the energy in meV/atom above the last step's:
15.437 +0.21 0.094 +0.16
15.748 -1.01 0.090 +1.26
15.448 -0.03 0.007 0.00
Relaxed:
P1; a 10.361, b 10.474, c 10.475, α 120.0, β 99.7, γ 99.7
Cs 0.390 0.797 0.464
Cs 0.856 0.953 0.622
Cs 0.609 0.203 0.537
Cs 0.145 0.049 0.383
Cs 0.390 0.131 0.132
Cs 0.856 0.287 0.286
Cs 0.608 0.537 0.205
Cs 0.140 0.381 0.048
Cs 0.390 0.464 0.798
Cs 0.856 0.617 0.952
Cs 0.609 0.870 0.871
Cs 0.142 0.715 0.716
Mg 0.781 0.927 0.262
Mg 0.998 0.001 0.003
Mg 0.998 0.331 0.666
Mg 0.998 0.668 0.333
Zn 0.215 0.072 0.740
Zn 0.215 0.407 0.407
Zn 0.783 0.595 0.596
Zn 0.216 0.739 0.073
Ni 0.499 0.167 0.835
Ni 0.778 0.260 0.928
Ni 0.499 0.501 0.501
Ni 0.500 0.834 0.168
F 0.883 0.962 0.129
F 0.115 0.039 0.878
F 0.638 0.021 0.214
F 0.638 0.880 0.356
F 0.365 0.978 0.790
F 0.636 0.070 0.738
F 0.883 0.794 0.296
F 0.366 0.932 0.267
F 0.115 0.869 0.536
F 0.365 0.122 0.647
F 0.115 0.209 0.706
F 0.883 0.128 0.463
F 0.883 0.294 0.792
F 0.115 0.372 0.543
F 0.636 0.355 0.880
F 0.636 0.213 0.023
F 0.365 0.312 0.457
F 0.633 0.402 0.402
F 0.883 0.126 0.963
F 0.365 0.266 0.934
F 0.115 0.202 0.203
F 0.364 0.456 0.313
F 0.115 0.544 0.373
F 0.883 0.465 0.131
F 0.883 0.629 0.458
F 0.115 0.706 0.210
F 0.634 0.689 0.546
F 0.634 0.545 0.690
F 0.365 0.645 0.123
F 0.638 0.738 0.072
F 0.883 0.457 0.628
F 0.364 0.600 0.600
F 0.115 0.534 0.868
F 0.365 0.789 0.979
F 0.115 0.876 0.040
F 0.883 0.799 0.801
Cs has 12 F at 2.92–3.19 Å; Mg has 6 F at 2.01–2.06 Å; Zn has 6 F at 2.04–2.10 Å; Ni has 6 F at 1.99–2.05 Å.
By those neighbours, the Cs polyhedra share corners and faces with one another and form a three-dimensional network; the Mg polyhedra share corners with one another and form isolated groups; no two Zn share an anion; the Ni polyhedra share faces with one another and form isolated groups. All the bonds between cations and anions together form a three-dimensional network.

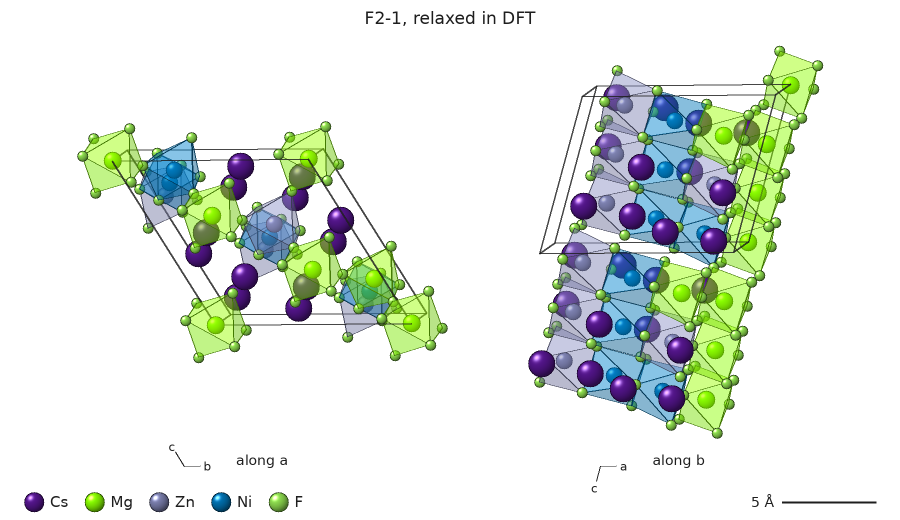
F2-1, relaxed in DFT, seen along a (left) and along b (right), with its conventional cell outlined. Polyhedra are drawn round Mg, Zn and Ni, and the bonds of Cs are left out.

Volume 15.45 Å³/atom. Energy +4.2 meV/atom above DFT's lowest, where the learned potential had +4.4 above its own lowest of these.
On the final k-mesh, 3×3×3, the largest force is 0.011 eV/Å.
The gap is 3.18 eV, and direct to within rounding.
The valence top lies at k = (0.000, -0.333, 0.333) in the calculated cell's axes in the down spin, and is 89% Ni d and 10% F p, 2-fold degenerate or nearly so. Its inverse masses along x, y and z, as a mean over those bands, are 0.00, 0.00 and 0.00 per electron mass.
The conduction bottom lies at k = (-0.333, -0.333, 0.333) in the calculated cell's axes in the down spin, and is 89% Ni d and 9% F p, 2-fold degenerate or nearly so. Its inverse masses along x, y and z, as a mean over those bands, are 0.01, 0.01 and 0.01 per electron mass.
The net moment's size is 8.00 μB for the 60 atoms, with F 0.00 to 0.08 and Ni 1.74 to 1.76 in the atoms' spheres.
The relaxation and the bands in r²SCAN+rVV10 took 12827 s on 60 CPU cores (Intel(R) Xeon(R) Processor).
The density of states per eV and atom, smeared by 0.1 eV, against the energy in eV from the valence top. An orbital's share counts only what lies in the atoms' spheres. Energies with no states are left out. Columns: total, F p, Ni d, Zn s, Zn d, Cs p, Cs d, up, down.
-7.2: 0.10 0.01 0.00 0.00 0.00 0.06 0.00 0.06 0.04
-7.0: 0.65 0.08 0.00 0.00 0.01 0.40 0.00 0.34 0.30
-6.8: 1.25 0.15 0.01 0.00 0.02 0.79 0.00 0.63 0.62
-6.6: 1.22 0.16 0.01 0.00 0.02 0.77 0.00 0.62 0.61
-6.4: 1.28 0.16 0.01 0.00 0.02 0.83 0.00 0.64 0.64
-6.2: 1.18 0.16 0.01 0.01 0.04 0.76 0.00 0.58 0.60
-6.0: 0.74 0.20 0.00 0.01 0.10 0.30 0.00 0.35 0.38
-5.8: 0.44 0.16 0.01 0.01 0.14 0.05 0.00 0.25 0.19
-5.6: 1.08 0.37 0.01 0.02 0.45 0.09 0.00 0.54 0.54
-5.4: 0.64 0.25 0.01 0.01 0.17 0.09 0.00 0.34 0.31
-5.2: 0.64 0.24 0.04 0.00 0.19 0.06 0.00 0.37 0.27
-5.0: 1.07 0.33 0.07 0.00 0.43 0.09 0.00 0.63 0.44
-4.8: 0.99 0.32 0.09 0.00 0.37 0.08 0.00 0.59 0.40
-4.6: 0.46 0.21 0.03 0.00 0.10 0.03 0.00 0.29 0.18
-4.4: 0.90 0.49 0.02 0.00 0.14 0.06 0.00 0.47 0.42
-4.2: 1.19 0.68 0.03 0.00 0.14 0.09 0.00 0.57 0.61
-4.0: 1.04 0.64 0.03 0.00 0.08 0.08 0.00 0.45 0.60
-3.8: 1.00 0.64 0.04 0.00 0.07 0.06 0.00 0.44 0.56
-3.6: 1.04 0.69 0.03 0.00 0.07 0.06 0.00 0.44 0.60
-3.4: 1.01 0.69 0.02 0.00 0.04 0.06 0.00 0.50 0.50
-3.2: 1.55 1.08 0.03 0.00 0.06 0.10 0.01 0.78 0.77
-3.0: 1.97 1.41 0.02 0.00 0.09 0.11 0.01 0.97 0.99
-2.8: 1.98 1.46 0.01 0.00 0.08 0.11 0.01 0.98 1.00
-2.6: 2.05 1.55 0.01 0.00 0.07 0.12 0.00 0.99 1.06
-2.4: 0.60 0.45 0.00 0.00 0.03 0.04 0.00 0.24 0.36
-2.2: 0.63 0.36 0.01 0.00 0.19 0.01 0.00 0.34 0.29
-2.0: 0.64 0.37 0.00 0.00 0.19 0.01 0.00 0.28 0.36
-1.8: 0.03 0.02 0.00 0.00 0.01 0.00 0.00 0.01 0.02
-1.6: 0.01 0.00 0.01 0.00 0.00 0.00 0.00 0.01 0.00
-1.4: 0.20 0.03 0.15 0.00 0.00 0.00 0.00 0.20 0.00
-1.2: 0.23 0.05 0.16 0.00 0.00 0.00 0.00 0.23 0.00
-1.0: 0.43 0.06 0.34 0.00 0.00 0.00 0.00 0.43 0.00
-0.8: 0.31 0.05 0.24 0.00 0.00 0.00 0.00 0.31 0.00
-0.6: 0.39 0.11 0.25 0.00 0.00 0.00 0.00 0.28 0.11
-0.4: 0.35 0.09 0.24 0.00 0.00 0.00 0.00 0.21 0.14
-0.2: 0.28 0.02 0.24 0.00 0.00 0.00 0.00 0.00 0.27
0.0: 0.44 0.04 0.37 0.00 0.00 0.00 0.00 0.00 0.44
0.2: 0.03 0.00 0.03 0.00 0.00 0.00 0.00 0.00 0.03
3.0: 0.02 0.00 0.02 0.00 0.00 0.00 0.00 0.00 0.02
3.2: 0.13 0.01 0.11 0.00 0.00 0.00 0.00 0.00 0.13
3.4: 0.02 0.00 0.01 0.00 0.00 0.00 0.00 0.00 0.02
3.6: 0.21 0.02 0.17 0.00 0.00 0.00 0.00 0.00 0.21
3.8: 0.28 0.03 0.23 0.00 0.00 0.00 0.00 0.00 0.28
4.0: 0.01 0.00 0.01 0.00 0.00 0.00 0.00 0.00 0.01
4.8: 0.01 0.00 0.00 0.00 0.00 0.00 0.00 0.00 0.00
5.0: 0.04 0.00 0.00 0.01 0.00 0.00 0.00 0.02 0.02
5.2: 0.05 0.01 0.00 0.01 0.00 0.00 0.00 0.02 0.03
5.4: 0.05 0.01 0.00 0.01 0.00 0.00 0.00 0.02 0.02
5.6: 0.09 0.01 0.00 0.03 0.00 0.00 0.00 0.05 0.04
5.8: 0.19 0.03 0.00 0.06 0.00 0.00 0.01 0.10 0.09
6.0: 0.21 0.04 0.00 0.07 0.00 0.01 0.01 0.10 0.11
6.2: 0.03 0.01 0.00 0.01 0.00 0.00 0.00 0.01 0.02
6.6: 0.05 0.01 0.00 0.00 0.00 0.00 0.00 0.05 0.00
6.8: 0.09 0.01 0.00 0.00 0.00 0.00 0.01 0.03 0.05
7.0: 0.08 0.01 0.00 0.00 0.00 0.00 0.01 0.04 0.04
7.2: 0.20 0.01 0.00 0.00 0.00 0.00 0.05 0.11 0.09
7.4: 0.40 0.02 0.00 0.00 0.00 0.00 0.10 0.20 0.20
7.6: 0.43 0.03 0.00 0.00 0.00 0.01 0.11 0.21 0.22
7.8: 0.62 0.04 0.00 0.00 0.00 0.01 0.18 0.31 0.31
8.0: 0.74 0.05 0.00 0.00 0.00 0.01 0.23 0.38 0.37
8.2: 0.77 0.05 0.00 0.00 0.00 0.01 0.24 0.37 0.40
8.4: 0.47 0.03 0.00 0.00 0.00 0.01 0.15 0.23 0.24
8.6: 0.47 0.03 0.00 0.00 0.00 0.01 0.15 0.24 0.24
8.8: 0.49 0.03 0.00 0.00 0.00 0.01 0.16 0.24 0.25
9.0: 0.48 0.03 0.00 0.00 0.00 0.01 0.16 0.24 0.23
9.2: 0.48 0.04 0.00 0.00 0.00 0.01 0.16 0.24 0.24
9.4: 0.58 0.05 0.00 0.00 0.00 0.01 0.20 0.30 0.28
9.6: 0.51 0.04 0.00 0.00 0.00 0.01 0.18 0.25 0.26
9.8: 0.39 0.03 0.00 0.00 0.00 0.01 0.14 0.19 0.20
10.0: 0.49 0.05 0.00 0.01 0.00 0.01 0.18 0.25 0.24
10.2: 0.55 0.05 0.00 0.01 0.00 0.01 0.21 0.28 0.28
10.4: 0.47 0.04 0.00 0.01 0.00 0.01 0.18 0.24 0.23

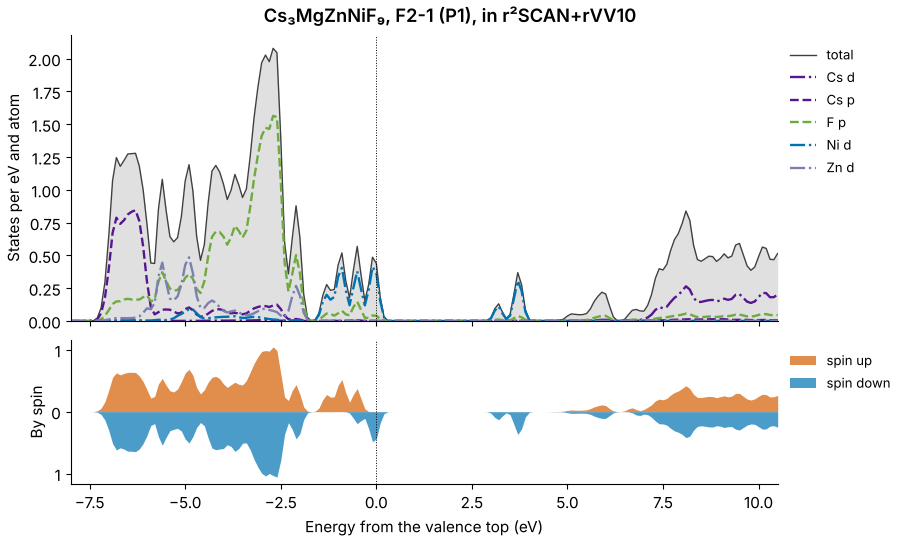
Density of states of F2-1, smeared by 0.1 eV. The gap on the k-mesh is 3.18 eV. The valence top has most weight on Ni d, and the conduction bottom on Ni d. No bands along a path were calculated for this cell of 60 atoms.

F2-351, an ordering of polymorph F2, has 60 atoms in the cell that was calculated.
Its relaxation, from the learned potential's structure, with the volume in Å³/atom, the pressure in GPa, the largest force in eV/Å and the energy in meV/atom above the last step's:
15.457 +0.31 0.511 +2.02
15.768 -0.97 0.511 +3.11
15.474 +0.01 0.062 +0.01
15.481 +0.02 0.015 0.00
Relaxed:
P1; a 10.369, b 10.481, c 10.483, α 60.0, β 80.3, γ 70.3
Cs 0.388 0.204 0.332
Cs 0.856 0.050 0.329
Cs 0.609 0.797 0.666
Cs 0.143 0.955 0.666
Cs 0.388 0.870 0.999
Cs 0.856 0.712 0.001
Cs 0.611 0.462 0.332
Cs 0.141 0.617 0.334
Cs 0.390 0.535 0.666
Cs 0.861 0.379 0.667
Cs 0.610 0.130 0.999
Cs 0.138 0.286 0.998
Mg 0.780 0.071 0.666
Mg 0.000 0.669 0.667
Mg 0.218 0.924 0.334
Mg 0.219 0.593 0.997
Zn 0.000 0.999 0.998
Zn 0.000 0.330 0.332
Zn 0.498 0.833 0.333
Zn 0.782 0.738 0.335
Ni 0.498 0.500 0.998
Ni 0.501 0.167 0.666
Ni 0.776 0.409 0.997
Ni 0.223 0.261 0.666
F 0.882 0.038 0.832
F 0.116 0.959 0.167
F 0.637 0.979 0.808
F 0.637 0.120 0.524
F 0.359 0.022 0.190
F 0.634 0.933 0.333
F 0.882 0.204 0.500
F 0.364 0.070 0.666
F 0.116 0.126 0.333
F 0.359 0.879 0.476
F 0.115 0.793 0.501
F 0.883 0.871 0.666
F 0.883 0.706 0.504
F 0.116 0.628 0.831
F 0.635 0.642 0.479
F 0.635 0.787 0.189
F 0.362 0.687 0.857
F 0.634 0.598 0.998
F 0.882 0.873 0.164
F 0.359 0.735 0.333
F 0.117 0.792 0.999
F 0.362 0.545 0.140
F 0.117 0.460 0.164
F 0.882 0.535 0.333
F 0.882 0.372 0.166
F 0.118 0.294 0.498
F 0.635 0.313 0.140
F 0.635 0.456 0.855
F 0.365 0.355 0.523
F 0.638 0.262 0.666
F 0.883 0.543 0.829
F 0.362 0.403 0.998
F 0.117 0.465 0.666
F 0.365 0.212 0.809
F 0.118 0.126 0.833
F 0.881 0.205 0.998
Cs has 12 F at 2.92–3.19 Å; Mg has 6 F at 2.00–2.07 Å; Zn has 6 F at 2.01–2.11 Å; Ni has 6 F at 1.99–2.05 Å.
By those neighbours, the Cs polyhedra share corners and faces with one another and form a three-dimensional network; the Mg polyhedra share corners with one another and form isolated groups; the Zn polyhedra share corners and faces with one another and form isolated groups; the Ni polyhedra share faces with one another and form isolated groups. All the bonds between cations and anions together form a three-dimensional network.

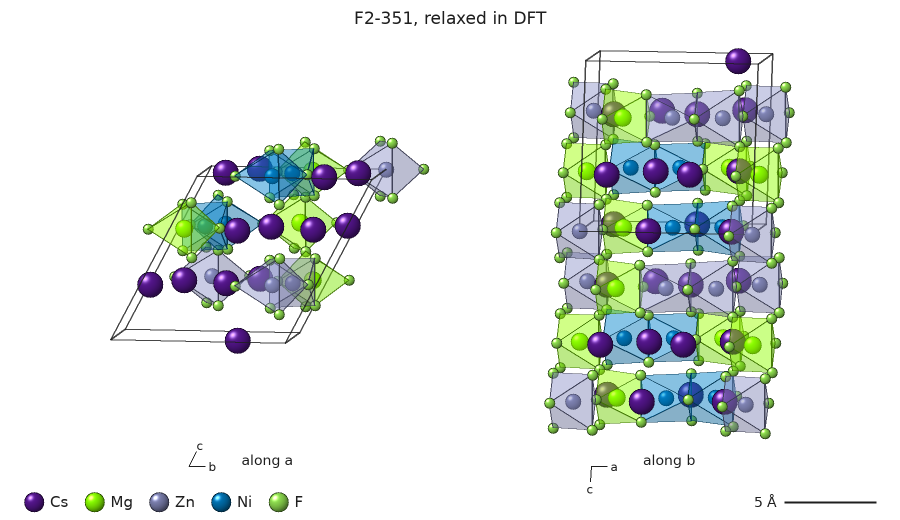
F2-351, relaxed in DFT, seen along a (left) and along b (right), with its conventional cell outlined. Polyhedra are drawn round Mg, Zn and Ni, and the bonds of Cs are left out.

Volume 15.48 Å³/atom. Energy +8.5 meV/atom above DFT's lowest, where the learned potential had +8.2 above its own lowest of these.
On the final k-mesh, 3×3×3, the largest force is 0.016 eV/Å.
The gap is 3.19 eV, and direct to within 0.005 eV.
The valence top lies at k = (0.333, 0.333, 0.333) in the calculated cell's axes in the down spin, and is 88% Ni d and 11% F p. Its inverse masses along x, y and z are 0.01, 0.02 and 0.02 per electron mass.
The conduction bottom lies at k = (-0.333, 0.333, 0.000) in the calculated cell's axes in the down spin, and is 87% Ni d and 8% F p. Its inverse masses along x, y and z are 0.03, 0.03 and 0.05 per electron mass.
The net moment's size is 8.00 μB for the 60 atoms, with F 0.00 to 0.08 and Ni 1.74 to 1.76 in the atoms' spheres.
The relaxation and the bands in r²SCAN+rVV10 took 13476 s on 60 CPU cores (Intel(R) Xeon(R) Processor).
The density of states per eV and atom, smeared by 0.1 eV, against the energy in eV from the valence top. An orbital's share counts only what lies in the atoms' spheres. Energies with no states are left out. Columns: total, F p, Zn d, Ni d, Cs p, Cs d, up, down.
-7.2: 0.03 0.00 0.00 0.00 0.02 0.00 0.02 0.01
-7.0: 0.34 0.04 0.01 0.00 0.21 0.00 0.18 0.16
-6.8: 1.09 0.13 0.02 0.01 0.70 0.00 0.56 0.53
-6.6: 1.09 0.14 0.02 0.00 0.68 0.00 0.55 0.54
-6.4: 1.34 0.19 0.03 0.01 0.83 0.00 0.67 0.66
-6.2: 1.40 0.22 0.05 0.01 0.85 0.00 0.70 0.70
-6.0: 1.00 0.17 0.08 0.01 0.57 0.00 0.49 0.51
-5.8: 0.56 0.17 0.15 0.01 0.13 0.00 0.28 0.28
-5.6: 0.51 0.19 0.17 0.01 0.06 0.00 0.26 0.25
-5.4: 0.48 0.19 0.13 0.02 0.05 0.00 0.27 0.20
-5.2: 0.76 0.30 0.22 0.03 0.07 0.00 0.40 0.36
-5.0: 0.92 0.36 0.27 0.06 0.06 0.00 0.55 0.37
-4.8: 1.28 0.40 0.52 0.08 0.10 0.00 0.71 0.56
-4.6: 0.98 0.32 0.40 0.04 0.09 0.00 0.56 0.43
-4.4: 0.73 0.38 0.13 0.02 0.05 0.00 0.39 0.34
-4.2: 0.90 0.52 0.10 0.03 0.07 0.00 0.43 0.47
-4.0: 0.88 0.54 0.05 0.03 0.07 0.00 0.38 0.49
-3.8: 1.02 0.66 0.04 0.04 0.07 0.00 0.40 0.63
-3.6: 0.92 0.61 0.04 0.03 0.06 0.00 0.41 0.51
-3.4: 0.88 0.58 0.07 0.03 0.05 0.00 0.46 0.42
-3.2: 1.31 0.88 0.08 0.03 0.07 0.01 0.67 0.64
-3.0: 1.90 1.35 0.09 0.03 0.09 0.01 0.96 0.94
-2.8: 2.23 1.61 0.13 0.02 0.11 0.01 1.09 1.14
-2.6: 2.26 1.66 0.11 0.02 0.13 0.00 1.13 1.12
-2.4: 1.59 1.16 0.10 0.01 0.10 0.00 0.72 0.87
-2.2: 0.29 0.19 0.04 0.00 0.01 0.00 0.10 0.19
-2.0: 0.14 0.08 0.05 0.00 0.00 0.00 0.08 0.06
-1.8: 0.18 0.10 0.06 0.00 0.00 0.00 0.09 0.10
-1.6: 0.13 0.07 0.04 0.00 0.00 0.00 0.06 0.06
-1.4: 0.37 0.14 0.08 0.12 0.01 0.00 0.26 0.11
-1.2: 0.50 0.10 0.01 0.36 0.00 0.00 0.50 0.00
-1.0: 0.35 0.07 0.00 0.25 0.00 0.00 0.35 0.00
-0.8: 0.31 0.07 0.00 0.22 0.00 0.00 0.31 0.00
-0.6: 0.24 0.06 0.00 0.16 0.00 0.00 0.17 0.06
-0.4: 0.56 0.10 0.00 0.42 0.00 0.00 0.18 0.38
-0.2: 0.17 0.02 0.00 0.14 0.00 0.00 0.00 0.17
0.0: 0.36 0.03 0.00 0.30 0.00 0.00 0.00 0.36
0.2: 0.03 0.00 0.00 0.03 0.00 0.00 0.00 0.03
3.0: 0.02 0.00 0.00 0.01 0.00 0.00 0.00 0.02
3.2: 0.22 0.02 0.00 0.19 0.00 0.00 0.00 0.22
3.4: 0.09 0.01 0.00 0.08 0.00 0.00 0.00 0.09
3.6: 0.13 0.01 0.00 0.10 0.00 0.00 0.00 0.13
3.8: 0.20 0.02 0.00 0.17 0.00 0.00 0.00 0.20
4.0: 0.01 0.00 0.00 0.01 0.00 0.00 0.00 0.01
4.6: 0.01 0.00 0.00 0.00 0.00 0.00 0.00 0.00
4.8: 0.02 0.00 0.00 0.00 0.00 0.00 0.01 0.01
5.0: 0.06 0.01 0.00 0.00 0.00 0.00 0.03 0.03
5.2: 0.06 0.01 0.00 0.00 0.00 0.00 0.03 0.03
5.4: 0.02 0.00 0.00 0.00 0.00 0.00 0.01 0.01
5.6: 0.05 0.01 0.00 0.00 0.00 0.00 0.03 0.02
5.8: 0.08 0.01 0.00 0.00 0.00 0.00 0.04 0.04
6.0: 0.09 0.02 0.00 0.00 0.00 0.00 0.05 0.04
6.2: 0.10 0.02 0.00 0.00 0.00 0.00 0.05 0.06
6.4: 0.02 0.00 0.00 0.00 0.00 0.00 0.01 0.01
6.6: 0.08 0.01 0.00 0.00 0.00 0.01 0.06 0.03
6.8: 0.17 0.02 0.00 0.00 0.00 0.02 0.10 0.07
7.0: 0.17 0.02 0.00 0.00 0.00 0.02 0.08 0.09
7.2: 0.13 0.01 0.00 0.00 0.00 0.03 0.06 0.08
7.4: 0.34 0.02 0.00 0.00 0.00 0.09 0.18 0.16
7.6: 0.39 0.02 0.00 0.00 0.01 0.10 0.19 0.20
7.8: 0.52 0.03 0.00 0.00 0.01 0.15 0.27 0.26
8.0: 0.73 0.05 0.00 0.00 0.01 0.22 0.36 0.36
8.2: 0.74 0.05 0.00 0.00 0.01 0.23 0.37 0.37
8.4: 0.58 0.04 0.00 0.00 0.01 0.17 0.28 0.30
8.6: 0.48 0.03 0.00 0.00 0.01 0.15 0.24 0.24
8.8: 0.45 0.03 0.00 0.00 0.01 0.14 0.22 0.22
9.0: 0.43 0.03 0.00 0.00 0.01 0.14 0.21 0.22
9.2: 0.49 0.04 0.00 0.00 0.01 0.16 0.25 0.24
9.4: 0.50 0.04 0.00 0.00 0.01 0.17 0.25 0.24
9.6: 0.55 0.05 0.00 0.00 0.01 0.19 0.27 0.28
9.8: 0.41 0.03 0.00 0.00 0.01 0.14 0.20 0.21
10.0: 0.39 0.04 0.00 0.00 0.01 0.14 0.20 0.20
10.2: 0.56 0.05 0.00 0.00 0.01 0.21 0.29 0.27
10.4: 0.65 0.06 0.00 0.00 0.01 0.25 0.32 0.33

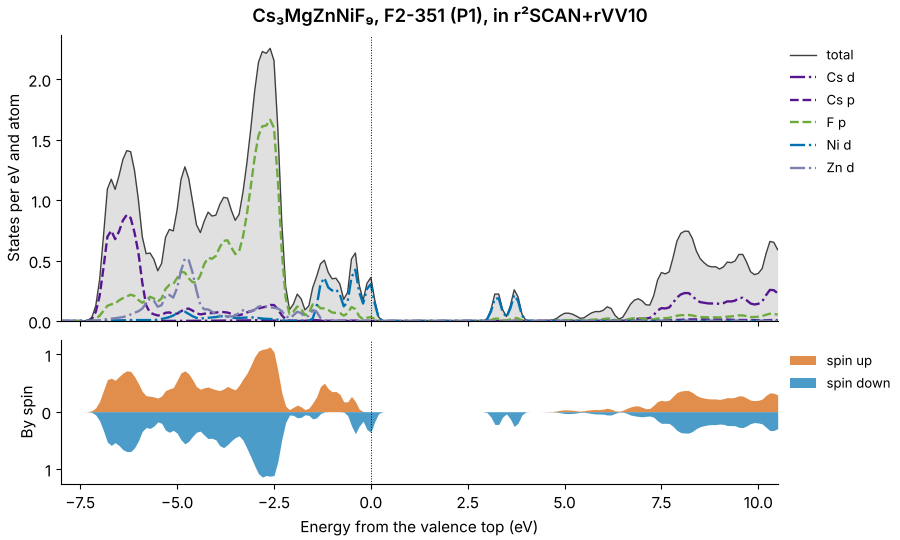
Density of states of F2-351, smeared by 0.1 eV. The gap on the k-mesh is 3.19 eV. The valence top has most weight on Ni d, and the conduction bottom on Ni d. No bands along a path were calculated for this cell of 60 atoms.

F2-55, an ordering of polymorph F2, has 60 atoms in the cell that was calculated.
Its relaxation, from the learned potential's structure, with the volume in Å³/atom, the pressure in GPa, the largest force in eV/Å and the energy in meV/atom above the last step's:
15.457 +0.18 0.381 +1.61
15.768 -1.01 0.387 +2.62
15.476 +0.04 0.035 0.00
Relaxed:
P1; a 10.358, b 10.486, c 10.486, α 60.0, β 80.3, γ 70.3
Cs 0.389 0.203 0.333
Cs 0.855 0.046 0.332
Cs 0.609 0.797 0.665
Cs 0.142 0.950 0.668
Cs 0.390 0.870 0.999
Cs 0.860 0.713 0.000
Cs 0.609 0.463 0.333
Cs 0.140 0.619 0.330
Cs 0.389 0.536 0.666
Cs 0.856 0.382 0.664
Cs 0.609 0.129 0.999
Cs 0.143 0.287 0.999
Mg 0.779 0.073 0.666
Mg 0.219 0.926 0.332
Mg 0.780 0.407 0.999
Mg 0.220 0.260 0.665
Zn 0.000 0.003 0.997
Zn 0.000 0.666 0.667
Zn 0.000 0.329 0.334
Zn 0.780 0.740 0.332
Ni 0.498 0.833 0.332
Ni 0.501 0.499 0.999
Ni 0.499 0.166 0.666
Ni 0.223 0.592 0.000
F 0.882 0.040 0.831
F 0.116 0.961 0.166
F 0.636 0.979 0.808
F 0.636 0.120 0.524
F 0.361 0.021 0.191
F 0.632 0.932 0.332
F 0.882 0.203 0.500
F 0.362 0.070 0.666
F 0.117 0.125 0.333
F 0.361 0.878 0.474
F 0.116 0.794 0.498
F 0.882 0.872 0.666
F 0.881 0.706 0.502
F 0.118 0.627 0.832
F 0.632 0.645 0.476
F 0.632 0.788 0.188
F 0.365 0.687 0.857
F 0.637 0.596 0.999
F 0.881 0.876 0.162
F 0.361 0.737 0.332
F 0.117 0.796 0.999
F 0.364 0.545 0.142
F 0.117 0.458 0.168
F 0.881 0.535 0.333
F 0.882 0.371 0.166
F 0.117 0.293 0.500
F 0.637 0.312 0.141
F 0.637 0.454 0.857
F 0.362 0.354 0.523
F 0.636 0.262 0.666
F 0.882 0.539 0.833
F 0.365 0.402 0.000
F 0.117 0.460 0.665
F 0.362 0.212 0.807
F 0.117 0.129 0.831
F 0.882 0.208 0.998
Cs has 12 F at 2.93–3.20 Å; Mg has 6 F at 2.00–2.04 Å; Zn has 6 F at 2.03–2.10 Å; Ni has 6 F at 1.99–2.04 Å.
By those neighbours, the Cs polyhedra share corners and faces with one another and form a three-dimensional network; no two Mg share an anion; the Zn polyhedra share corners with one another and form isolated groups; the Ni polyhedra share faces with one another and form isolated groups. All the bonds between cations and anions together form a three-dimensional network.

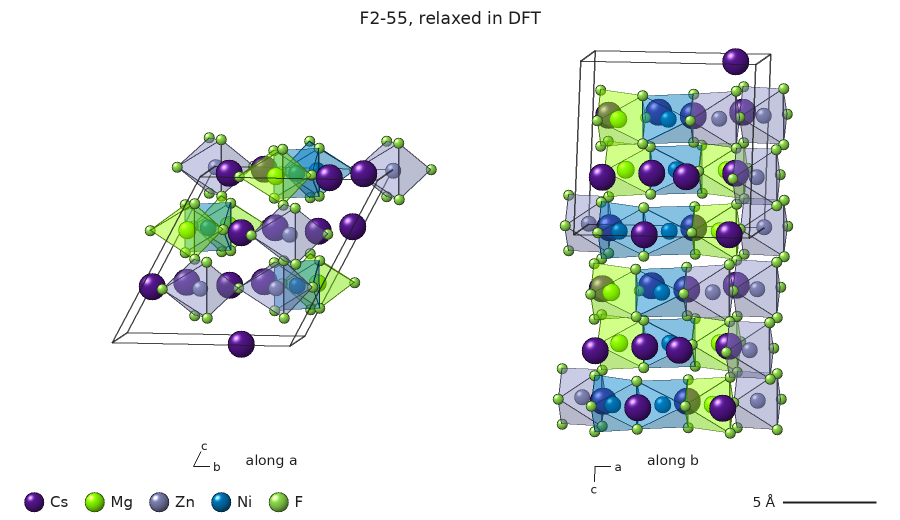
F2-55, relaxed in DFT, seen along a (left) and along b (right), with its conventional cell outlined. Polyhedra are drawn round Mg, Zn and Ni, and the bonds of Cs are left out.

Volume 15.48 Å³/atom. Energy +6.7 meV/atom above DFT's lowest, where the learned potential had +6.5 above its own lowest of these.
On the final k-mesh, 3×3×3, the largest force is 0.038 eV/Å.
The gap is 3.18 eV, and direct.
The valence top lies at k = (0.333, 0.333, 0.333) in the calculated cell's axes in the down spin, and is 89% Ni d and 10% F p, 2-fold degenerate or nearly so. Its inverse masses along x, y and z, as a mean over those bands, are 0.00, 0.00 and 0.00 per electron mass.
The conduction bottom lies at k = (0.333, 0.333, 0.333) in the calculated cell's axes in the down spin, and is 87% Ni d and 9% F p. Its inverse masses along x, y and z are 0.01, 0.01 and 0.01 per electron mass.
The net moment's size is 8.00 μB for the 60 atoms, with F 0.00 to 0.08 and Ni 1.74 to 1.76 in the atoms' spheres.
The relaxation and the bands in r²SCAN+rVV10 took 17843 s on 60 CPU cores (Intel(R) Xeon(R) Processor).
The density of states per eV and atom, smeared by 0.1 eV, against the energy in eV from the valence top. An orbital's share counts only what lies in the atoms' spheres. Energies with no states are left out. Columns: total, F p, Zn d, Ni d, Cs p, Cs d, up, down.
-7.2: 0.06 0.01 0.00 0.00 0.03 0.00 0.03 0.02
-7.0: 0.48 0.06 0.01 0.00 0.30 0.00 0.26 0.22
-6.8: 1.20 0.14 0.02 0.01 0.78 0.00 0.61 0.59
-6.6: 1.18 0.16 0.02 0.01 0.73 0.00 0.60 0.58
-6.4: 1.35 0.19 0.03 0.01 0.85 0.00 0.68 0.67
-6.2: 1.35 0.23 0.07 0.01 0.80 0.00 0.67 0.68
-6.0: 0.93 0.19 0.11 0.01 0.47 0.00 0.45 0.48
-5.8: 0.57 0.19 0.19 0.01 0.09 0.00 0.29 0.28
-5.6: 0.52 0.19 0.19 0.01 0.04 0.00 0.27 0.24
-5.4: 0.42 0.17 0.11 0.01 0.04 0.00 0.22 0.20
-5.2: 0.59 0.25 0.15 0.02 0.04 0.00 0.32 0.27
-5.0: 1.07 0.38 0.39 0.07 0.06 0.00 0.63 0.44
-4.8: 1.46 0.42 0.66 0.08 0.11 0.00 0.81 0.66
-4.6: 0.90 0.34 0.28 0.05 0.08 0.00 0.55 0.36
-4.4: 0.85 0.50 0.08 0.02 0.06 0.00 0.44 0.41
-4.2: 0.76 0.44 0.07 0.02 0.06 0.00 0.35 0.42
-4.0: 0.70 0.43 0.04 0.03 0.06 0.00 0.35 0.35
-3.8: 1.16 0.76 0.04 0.05 0.09 0.00 0.48 0.68
-3.6: 1.07 0.72 0.04 0.03 0.08 0.00 0.43 0.64
-3.4: 0.75 0.51 0.03 0.02 0.05 0.00 0.36 0.39
-3.2: 1.33 0.93 0.07 0.02 0.06 0.01 0.69 0.64
-3.0: 2.17 1.54 0.13 0.02 0.10 0.01 1.09 1.08
-2.8: 2.33 1.70 0.13 0.02 0.12 0.01 1.16 1.17
-2.6: 2.22 1.65 0.11 0.01 0.14 0.00 1.10 1.11
-2.4: 1.29 0.91 0.14 0.01 0.07 0.00 0.57 0.73
-2.2: 0.26 0.16 0.06 0.00 0.01 0.00 0.09 0.17
-2.0: 0.14 0.08 0.05 0.00 0.00 0.00 0.09 0.06
-1.8: 0.18 0.10 0.07 0.00 0.00 0.00 0.07 0.11
-1.6: 0.01 0.00 0.00 0.00 0.00 0.00 0.00 0.00
-1.4: 0.14 0.02 0.00 0.10 0.00 0.00 0.14 0.00
-1.2: 0.23 0.05 0.00 0.17 0.00 0.00 0.23 0.00
-1.0: 0.45 0.07 0.00 0.35 0.00 0.00 0.45 0.00
-0.8: 0.33 0.06 0.00 0.25 0.00 0.00 0.33 0.00
-0.6: 0.32 0.09 0.00 0.21 0.00 0.00 0.25 0.07
-0.4: 0.42 0.10 0.00 0.29 0.00 0.00 0.24 0.17
-0.2: 0.27 0.02 0.00 0.23 0.00 0.00 0.01 0.26
0.0: 0.45 0.04 0.00 0.38 0.00 0.00 0.00 0.45
0.2: 0.04 0.00 0.00 0.03 0.00 0.00 0.00 0.04
3.0: 0.02 0.00 0.00 0.02 0.00 0.00 0.00 0.02
3.2: 0.13 0.01 0.00 0.11 0.00 0.00 0.00 0.13
3.4: 0.02 0.00 0.00 0.02 0.00 0.00 0.00 0.02
3.6: 0.20 0.02 0.00 0.17 0.00 0.00 0.00 0.20
3.8: 0.28 0.03 0.00 0.23 0.00 0.00 0.00 0.28
4.0: 0.01 0.00 0.00 0.01 0.00 0.00 0.00 0.01
4.6: 0.01 0.00 0.00 0.00 0.00 0.00 0.01 0.01
4.8: 0.05 0.01 0.00 0.00 0.00 0.00 0.03 0.02
5.0: 0.06 0.01 0.00 0.00 0.00 0.00 0.03 0.03
5.2: 0.03 0.00 0.00 0.00 0.00 0.00 0.01 0.02
5.4: 0.01 0.00 0.00 0.00 0.00 0.00 0.01 0.00
5.6: 0.10 0.02 0.00 0.00 0.00 0.00 0.06 0.05
5.8: 0.10 0.02 0.00 0.00 0.00 0.00 0.05 0.05
6.0: 0.11 0.02 0.00 0.00 0.00 0.00 0.06 0.06
6.2: 0.07 0.01 0.00 0.00 0.00 0.00 0.04 0.03
6.4: 0.09 0.02 0.00 0.00 0.00 0.01 0.04 0.05
6.6: 0.02 0.00 0.00 0.00 0.00 0.00 0.01 0.01
6.8: 0.08 0.01 0.00 0.00 0.00 0.01 0.06 0.02
7.0: 0.13 0.01 0.00 0.00 0.00 0.02 0.06 0.06
7.2: 0.23 0.02 0.00 0.00 0.00 0.05 0.12 0.11
7.4: 0.36 0.02 0.00 0.00 0.00 0.09 0.17 0.18
7.6: 0.39 0.02 0.00 0.00 0.01 0.11 0.20 0.20
7.8: 0.61 0.04 0.00 0.00 0.01 0.18 0.31 0.31
8.0: 0.72 0.05 0.00 0.00 0.01 0.23 0.36 0.36
8.2: 0.75 0.05 0.00 0.00 0.01 0.23 0.37 0.38
8.4: 0.54 0.03 0.00 0.00 0.01 0.16 0.27 0.27
8.6: 0.45 0.03 0.00 0.00 0.01 0.14 0.22 0.23
8.8: 0.44 0.03 0.00 0.00 0.01 0.14 0.22 0.22
9.0: 0.44 0.03 0.00 0.00 0.01 0.14 0.22 0.22
9.2: 0.47 0.04 0.00 0.00 0.01 0.16 0.24 0.24
9.4: 0.54 0.04 0.00 0.00 0.01 0.19 0.27 0.26
9.6: 0.51 0.04 0.00 0.00 0.01 0.18 0.25 0.25
9.8: 0.46 0.04 0.00 0.00 0.01 0.15 0.23 0.23
10.0: 0.43 0.04 0.00 0.00 0.01 0.15 0.21 0.21
10.2: 0.63 0.06 0.00 0.00 0.01 0.25 0.32 0.31
10.4: 0.62 0.05 0.00 0.00 0.01 0.24 0.31 0.31

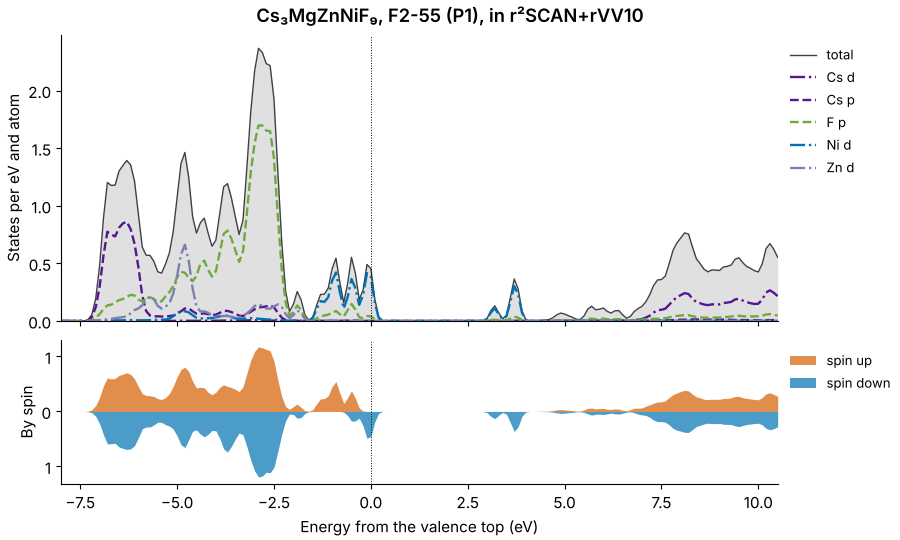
Density of states of F2-55, smeared by 0.1 eV. The gap on the k-mesh is 3.18 eV. The valence top has most weight on Ni d, and the conduction bottom on Ni d. No bands along a path were calculated for this cell of 60 atoms.

F2-665, an ordering of polymorph F2, has 60 atoms in the cell that was calculated.
Its relaxation, from the learned potential's structure, with the volume in Å³/atom, the pressure in GPa, the largest force in eV/Å and the energy in meV/atom above the last step's:
15.457 +0.30 0.404 +2.29
15.768 -0.86 0.402 +3.40
15.456 +0.09 0.043 +0.02
15.457 +0.14 0.010 0.00
Relaxed:
P1; a 10.353, b 10.482, c 10.483, α 60.0, β 80.3, γ 70.2
Cs 0.389 0.202 0.333
Cs 0.857 0.046 0.330
Cs 0.612 0.795 0.666
Cs 0.144 0.952 0.667
Cs 0.386 0.871 0.999
Cs 0.855 0.714 0.000
Cs 0.609 0.464 0.333
Cs 0.139 0.621 0.333
Cs 0.387 0.538 0.665
Cs 0.859 0.382 0.667
Cs 0.612 0.128 0.999
Cs 0.141 0.285 0.997
Mg 0.782 0.075 0.663
Mg 0.999 0.334 0.333
Mg 0.498 0.499 0.000
Mg 0.219 0.591 0.002
Zn 0.999 0.668 0.667
Zn 0.501 0.167 0.665
Zn 0.216 0.930 0.331
Zn 0.780 0.405 0.002
Ni 0.999 0.998 0.997
Ni 0.499 0.833 0.332
Ni 0.777 0.739 0.332
Ni 0.221 0.259 0.664
F 0.884 0.038 0.832
F 0.116 0.961 0.161
F 0.639 0.978 0.807
F 0.640 0.121 0.522
F 0.366 0.022 0.188
F 0.636 0.930 0.332
F 0.884 0.207 0.497
F 0.363 0.068 0.665
F 0.116 0.133 0.332
F 0.366 0.878 0.476
F 0.117 0.793 0.501
F 0.883 0.874 0.665
F 0.882 0.706 0.500
F 0.117 0.626 0.835
F 0.636 0.644 0.475
F 0.635 0.787 0.190
F 0.364 0.684 0.860
F 0.629 0.599 0.000
F 0.882 0.873 0.162
F 0.365 0.735 0.332
F 0.116 0.793 0.999
F 0.363 0.544 0.141
F 0.116 0.459 0.168
F 0.883 0.535 0.333
F 0.882 0.371 0.171
F 0.116 0.295 0.496
F 0.629 0.313 0.143
F 0.630 0.456 0.858
F 0.361 0.357 0.521
F 0.639 0.264 0.665
F 0.881 0.541 0.832
F 0.364 0.403 0.000
F 0.116 0.462 0.666
F 0.361 0.213 0.809
F 0.116 0.124 0.834
F 0.882 0.201 0.999
Cs has 12 F at 2.91–3.19 Å; Mg has 6 F at 1.97–2.07 Å; Zn has 6 F at 2.01–2.10 Å; Ni has 6 F at 1.99–2.08 Å.
By those neighbours, the Cs polyhedra share corners and faces with one another and form a three-dimensional network; the Mg polyhedra share corners and faces with one another and form isolated groups; the Zn polyhedra share corners with one another and form isolated groups; the Ni polyhedra share corners and faces with one another and form isolated groups. All the bonds between cations and anions together form a three-dimensional network.

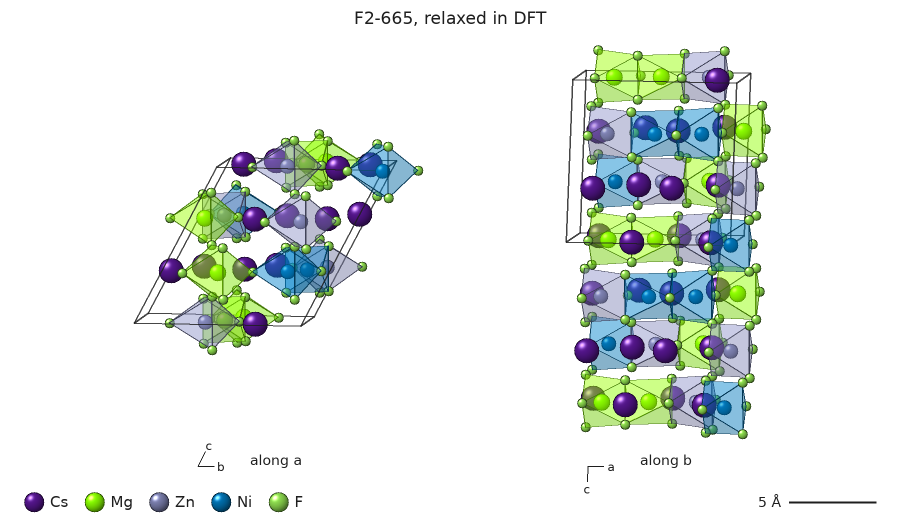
F2-665, relaxed in DFT, seen along a (left) and along b (right), with its conventional cell outlined. Polyhedra are drawn round Mg, Zn and Ni, and the bonds of Cs are left out.

Volume 15.46 Å³/atom. Energy +12.0 meV/atom above DFT's lowest, where the learned potential had +10.2 above its own lowest of these.
On the final k-mesh, 3×3×3, the largest force is 0.010 eV/Å.
The gap is 2.77 eV, and direct to within 0.005 eV.
The valence top lies at k = (0.000, 0.333, 0.000) in the calculated cell's axes in the down spin, and is 89% Ni d and 11% F p, 2-fold degenerate or nearly so. Its inverse masses along x, y and z, as a mean over those bands, are 0.01, 0.00 and 0.00 per electron mass.
The conduction bottom lies at k = (0.333, 0.000, 0.000) in the calculated cell's axes in the down spin, and is 93% Ni d and 4% F p. Its inverse masses along x, y and z are 0.02, 0.09 and 0.02 per electron mass.
The net moment's size is 8.00 μB for the 60 atoms, with F 0.00 to 0.08 and Ni 1.74 to 1.79 in the atoms' spheres.
The relaxation and the bands in r²SCAN+rVV10 took 11118 s on 60 CPU cores (Intel(R) Xeon(R) Processor).
The density of states per eV and atom, smeared by 0.1 eV, against the energy in eV from the valence top. An orbital's share counts only what lies in the atoms' spheres. Energies with no states are left out. Columns: total, F p, Ni d, Zn d, Cs p, Cs d, up, down.
-7.2: 0.03 0.00 0.00 0.00 0.02 0.00 0.02 0.01
-7.0: 0.34 0.04 0.00 0.01 0.21 0.00 0.18 0.16
-6.8: 1.09 0.13 0.00 0.02 0.69 0.00 0.56 0.53
-6.6: 1.12 0.15 0.01 0.03 0.69 0.00 0.56 0.56
-6.4: 1.34 0.20 0.01 0.04 0.81 0.00 0.67 0.67
-6.2: 1.38 0.21 0.01 0.05 0.84 0.00 0.69 0.68
-6.0: 0.99 0.17 0.01 0.08 0.56 0.00 0.51 0.48
-5.8: 0.67 0.22 0.02 0.17 0.14 0.00 0.36 0.31
-5.6: 0.58 0.20 0.02 0.19 0.07 0.00 0.28 0.30
-5.4: 0.58 0.20 0.02 0.20 0.07 0.00 0.32 0.27
-5.2: 0.72 0.28 0.04 0.19 0.07 0.00 0.41 0.30
-5.0: 0.92 0.31 0.06 0.34 0.07 0.00 0.52 0.40
-4.8: 1.16 0.33 0.05 0.53 0.10 0.00 0.62 0.54
-4.6: 0.72 0.28 0.03 0.23 0.06 0.00 0.40 0.32
-4.4: 0.71 0.39 0.02 0.10 0.05 0.00 0.39 0.33
-4.2: 0.96 0.56 0.03 0.10 0.06 0.00 0.43 0.54
-4.0: 0.93 0.56 0.03 0.08 0.07 0.00 0.40 0.53
-3.8: 0.78 0.49 0.03 0.05 0.06 0.00 0.34 0.45
-3.6: 0.96 0.61 0.04 0.06 0.06 0.00 0.47 0.49
-3.4: 1.19 0.76 0.04 0.09 0.07 0.00 0.60 0.58
-3.2: 1.46 0.99 0.04 0.09 0.08 0.01 0.72 0.74
-3.0: 1.87 1.33 0.03 0.09 0.10 0.01 0.93 0.93
-2.8: 2.16 1.56 0.02 0.11 0.12 0.01 1.07 1.08
-2.6: 2.07 1.55 0.02 0.08 0.12 0.00 1.01 1.06
-2.4: 1.30 0.98 0.01 0.06 0.08 0.00 0.59 0.71
-2.2: 0.49 0.34 0.01 0.06 0.02 0.00 0.26 0.24
-2.0: 0.33 0.19 0.01 0.09 0.01 0.00 0.14 0.19
-1.8: 0.24 0.11 0.04 0.06 0.00 0.00 0.15 0.09
-1.6: 0.33 0.15 0.06 0.09 0.01 0.00 0.19 0.14
-1.4: 0.34 0.08 0.22 0.02 0.00 0.00 0.31 0.03
-1.2: 0.53 0.12 0.36 0.01 0.00 0.00 0.53 0.00
-1.0: 0.30 0.07 0.21 0.00 0.00 0.00 0.30 0.00
-0.8: 0.20 0.05 0.14 0.00 0.00 0.00 0.18 0.02
-0.6: 0.35 0.06 0.27 0.00 0.00 0.00 0.13 0.23
-0.4: 0.49 0.07 0.38 0.00 0.00 0.00 0.09 0.40
-0.2: 0.16 0.02 0.13 0.00 0.00 0.00 0.00 0.15
0.0: 0.18 0.02 0.15 0.00 0.00 0.00 0.00 0.18
0.2: 0.02 0.00 0.02 0.00 0.00 0.00 0.00 0.02
2.6: 0.01 0.00 0.01 0.00 0.00 0.00 0.00 0.01
2.8: 0.07 0.00 0.06 0.00 0.00 0.00 0.00 0.07
3.0: 0.08 0.01 0.07 0.00 0.00 0.00 0.00 0.08
3.2: 0.20 0.02 0.16 0.00 0.00 0.00 0.00 0.20
3.4: 0.10 0.01 0.09 0.00 0.00 0.00 0.00 0.10
3.6: 0.09 0.01 0.08 0.00 0.00 0.00 0.00 0.09
3.8: 0.11 0.01 0.09 0.00 0.00 0.00 0.00 0.11
4.8: 0.02 0.00 0.00 0.00 0.00 0.00 0.01 0.01
5.0: 0.06 0.01 0.00 0.00 0.00 0.00 0.03 0.03
5.2: 0.06 0.01 0.00 0.00 0.00 0.00 0.03 0.03
5.4: 0.02 0.00 0.00 0.00 0.00 0.00 0.01 0.02
5.6: 0.05 0.01 0.00 0.00 0.00 0.00 0.03 0.02
5.8: 0.08 0.01 0.00 0.00 0.00 0.00 0.04 0.05
6.0: 0.06 0.01 0.00 0.00 0.00 0.00 0.04 0.03
6.2: 0.13 0.02 0.00 0.00 0.00 0.01 0.07 0.06
6.4: 0.14 0.03 0.00 0.00 0.00 0.01 0.07 0.07
6.6: 0.06 0.01 0.00 0.00 0.00 0.00 0.04 0.03
6.8: 0.08 0.01 0.00 0.00 0.00 0.01 0.05 0.03
7.0: 0.11 0.01 0.00 0.00 0.00 0.01 0.06 0.05
7.2: 0.17 0.01 0.00 0.00 0.00 0.03 0.08 0.09
7.4: 0.33 0.02 0.00 0.00 0.00 0.09 0.17 0.17
7.6: 0.38 0.02 0.00 0.00 0.01 0.10 0.19 0.19
7.8: 0.55 0.04 0.00 0.00 0.01 0.15 0.28 0.27
8.0: 0.68 0.04 0.00 0.00 0.01 0.21 0.34 0.34
8.2: 0.78 0.05 0.00 0.00 0.01 0.24 0.39 0.39
8.4: 0.57 0.04 0.00 0.00 0.01 0.17 0.28 0.29
8.6: 0.49 0.03 0.00 0.00 0.01 0.15 0.24 0.25
8.8: 0.45 0.03 0.00 0.00 0.01 0.15 0.22 0.23
9.0: 0.44 0.03 0.00 0.00 0.01 0.15 0.22 0.22
9.2: 0.50 0.04 0.00 0.00 0.01 0.16 0.25 0.25
9.4: 0.48 0.04 0.00 0.00 0.01 0.16 0.24 0.24
9.6: 0.55 0.05 0.00 0.00 0.01 0.19 0.28 0.28
9.8: 0.42 0.03 0.00 0.00 0.01 0.15 0.21 0.21
10.0: 0.39 0.03 0.00 0.00 0.01 0.14 0.19 0.19
10.2: 0.55 0.05 0.00 0.00 0.01 0.21 0.28 0.27
10.4: 0.59 0.06 0.00 0.00 0.01 0.23 0.30 0.30
10.6: 0.49 0.04 0.00 0.00 0.01 0.19 0.24 0.25

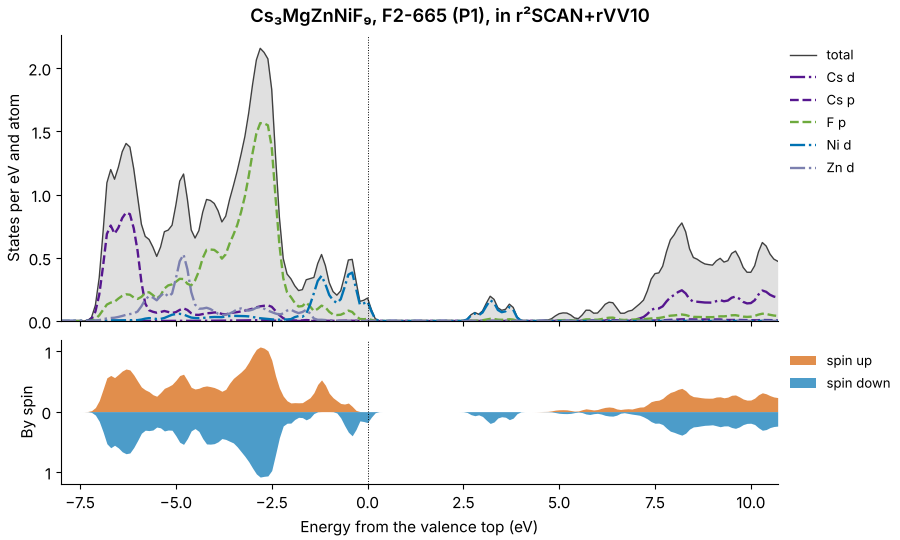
Density of states of F2-665, smeared by 0.1 eV. The gap on the k-mesh is 2.77 eV. The valence top has most weight on Ni d, and the conduction bottom on Ni d. No bands along a path were calculated for this cell of 60 atoms.

F3-1, one ordering of polymorph F3, has 60 atoms in the cell that was calculated.
Its relaxation, from the learned potential's structure, with the volume in Å³/atom, the pressure in GPa, the largest force in eV/Å and the energy in meV/atom above the last step's:
15.056 +0.28 0.082 +0.13
15.359 -1.17 0.076 +0.99
15.111 -0.08 0.008 0.00
Relaxed:
C2/m; a 30.739, b 6.020, c 10.415, α 90.0, β 109.8, γ 90.0
Cs 4i 0.376 0.500 0.876
Cs 4i 0.124 0.500 0.624
Cs 4i 0.048 0.500 0.215
Cs 4i 0.299 0.000 0.634
Cs 4i 0.047 0.000 0.714
Cs 4i 0.299 0.500 0.131
Mg 4i 0.325 0.500 0.492
Mg 4i 0.249 0.500 0.746
Zn 2d 0.000 0.500 0.500
Zn 4i 0.325 0.000 0.991
Zn 2a 0.000 0.000 0.000
Ni 4i 0.422 0.500 0.588
Ni 4i 0.423 0.000 0.089
F 8j 0.289 0.254 0.870
F 4i 0.040 0.000 0.207
F 8j 0.374 0.711 0.611
F 4i 0.126 0.000 0.600
F 8j 0.211 0.250 0.627
F 8j 0.040 0.249 0.456
F 8j 0.461 0.751 0.044
F 4i 0.211 0.500 0.874
F 4i 0.289 0.500 0.621
F 4i 0.375 0.000 0.900
F 4i 0.039 0.500 0.706
F 8j 0.375 0.213 0.113
Cs has 12 F at 2.95–3.09 Å; Mg has 6 F at 2.02–2.06 Å; Zn has 6 F at 2.05–2.09 Å; Ni has 6 F at 2.02–2.05 Å.
By those neighbours, the Cs polyhedra share corners and faces with one another and form a three-dimensional network; the Mg polyhedra share corners with one another and form chains; no two Zn share an anion; no two Ni share an anion. All the bonds between cations and anions together form a three-dimensional network.

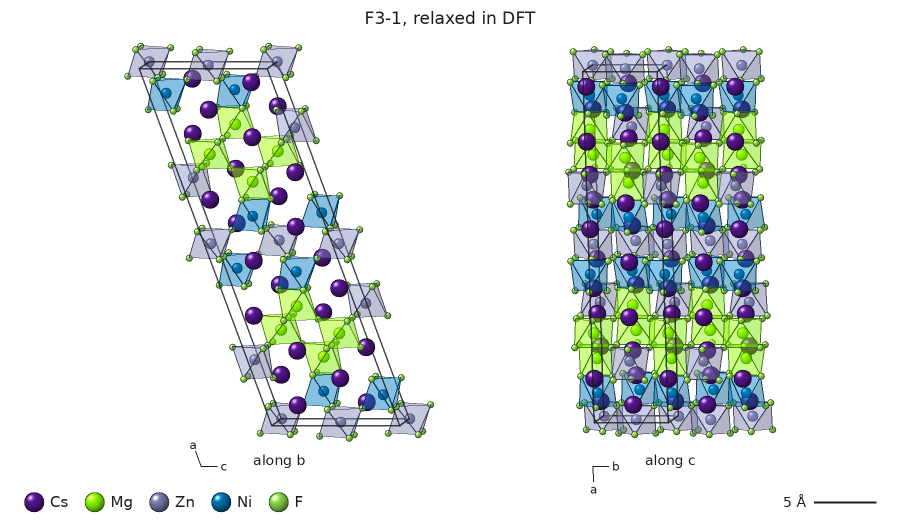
F3-1, relaxed in DFT, seen along b (left) and along c (right), with its conventional cell outlined. Polyhedra are drawn round Mg, Zn and Ni, and the bonds of Cs are left out.

Volume 15.11 Å³/atom. Energy +11.8 meV/atom above DFT's lowest, where the learned potential had +11.1 above its own lowest of these.
On the final k-mesh, 4×3×2, the largest force is 0.013 eV/Å.
The gap is 3.32 eV, and the smallest direct one 3.33 eV.
The valence top lies at k = (0.500, 0.333, 0.000) in the calculated cell's axes in the down spin, and is 88% Ni d and 12% F p, 2-fold degenerate or nearly so. Its inverse masses along x, y and z, as a mean over those bands, are 0.01, 0.04 and 0.02 per electron mass.
The conduction bottom lies at k = (0.250, 0.000, 0.500) in the calculated cell's axes in the down spin, and is 86% Ni d, 6% F p and 5% Zn s. Its inverse masses along x, y and z are 0.04, 0.10 and 0.21 per electron mass.
The net moment's size is 8.00 μB for the 60 atoms, with Ni 1.76 in the atoms' spheres.
The relaxation and the bands in r²SCAN+rVV10 took 4545 s on 60 CPU cores (AMD EPYC).
The density of states per eV and atom, smeared by 0.1 eV, against the energy in eV from the valence top. An orbital's share counts only what lies in the atoms' spheres. Energies with no states are left out. Columns: total, F p, Ni d, Zn s, Zn d, Cs p, Cs d, up, down.
-7.0: 0.03 0.00 0.00 0.00 0.00 0.02 0.00 0.02 0.01
-6.8: 0.30 0.04 0.00 0.00 0.01 0.17 0.00 0.16 0.14
-6.6: 0.90 0.12 0.00 0.00 0.02 0.55 0.00 0.47 0.43
-6.4: 1.32 0.17 0.01 0.00 0.02 0.82 0.00 0.66 0.66
-6.2: 1.08 0.17 0.00 0.01 0.03 0.64 0.00 0.55 0.53
-6.0: 1.24 0.21 0.01 0.01 0.04 0.72 0.00 0.63 0.61
-5.8: 1.14 0.25 0.01 0.02 0.11 0.54 0.00 0.62 0.53
-5.6: 1.03 0.26 0.02 0.01 0.22 0.36 0.00 0.53 0.50
-5.4: 0.68 0.21 0.01 0.01 0.27 0.10 0.00 0.27 0.41
-5.2: 0.45 0.16 0.01 0.01 0.12 0.07 0.00 0.23 0.21
-5.0: 0.54 0.24 0.04 0.00 0.10 0.05 0.00 0.34 0.20
-4.8: 0.97 0.35 0.06 0.00 0.33 0.07 0.00 0.58 0.39
-4.6: 1.27 0.29 0.02 0.00 0.71 0.12 0.00 0.62 0.66
-4.4: 0.62 0.24 0.02 0.00 0.21 0.05 0.00 0.30 0.32
-4.2: 0.72 0.40 0.05 0.00 0.07 0.05 0.00 0.36 0.35
-4.0: 0.88 0.50 0.04 0.00 0.09 0.07 0.00 0.49 0.38
-3.8: 0.89 0.55 0.03 0.00 0.07 0.06 0.00 0.52 0.37
-3.6: 1.00 0.63 0.04 0.00 0.06 0.06 0.00 0.44 0.56
-3.4: 0.82 0.53 0.04 0.00 0.04 0.05 0.00 0.26 0.56
-3.2: 0.91 0.59 0.04 0.00 0.04 0.06 0.00 0.48 0.43
-3.0: 1.64 1.12 0.05 0.00 0.07 0.10 0.01 0.88 0.76
-2.8: 1.98 1.37 0.04 0.00 0.10 0.12 0.01 0.99 0.98
-2.6: 2.17 1.55 0.03 0.00 0.12 0.13 0.01 1.09 1.08
-2.4: 2.25 1.62 0.03 0.00 0.12 0.16 0.00 1.10 1.15
-2.2: 1.40 1.02 0.01 0.00 0.09 0.10 0.00 0.61 0.79
-2.0: 0.50 0.35 0.00 0.00 0.06 0.03 0.00 0.19 0.31
-1.8: 0.50 0.30 0.00 0.00 0.13 0.02 0.00 0.24 0.26
-1.6: 0.09 0.06 0.00 0.00 0.03 0.00 0.00 0.03 0.06
-1.2: 0.02 0.00 0.01 0.00 0.00 0.00 0.00 0.02 0.00
-1.0: 0.51 0.09 0.38 0.00 0.00 0.00 0.00 0.51 0.00
-0.8: 0.72 0.15 0.51 0.00 0.00 0.01 0.00 0.72 0.00
-0.6: 0.26 0.09 0.14 0.00 0.01 0.00 0.00 0.26 0.00
-0.4: 0.15 0.06 0.07 0.00 0.01 0.00 0.00 0.15 0.00
-0.2: 0.28 0.03 0.23 0.00 0.00 0.00 0.00 0.01 0.27
0.0: 0.69 0.07 0.57 0.00 0.00 0.00 0.00 0.00 0.69
0.2: 0.04 0.00 0.04 0.00 0.00 0.00 0.00 0.00 0.04
3.2: 0.03 0.00 0.03 0.00 0.00 0.00 0.00 0.00 0.03
3.4: 0.14 0.01 0.12 0.00 0.00 0.00 0.00 0.00 0.14
3.6: 0.39 0.04 0.32 0.00 0.00 0.00 0.00 0.00 0.39
3.8: 0.11 0.01 0.09 0.00 0.00 0.00 0.00 0.00 0.11
4.8: 0.01 0.00 0.00 0.00 0.00 0.00 0.00 0.01 0.00
5.0: 0.02 0.00 0.00 0.01 0.00 0.00 0.00 0.01 0.01
5.2: 0.03 0.00 0.00 0.01 0.00 0.00 0.00 0.02 0.01
5.4: 0.05 0.01 0.00 0.01 0.00 0.00 0.00 0.03 0.02
5.6: 0.06 0.01 0.00 0.02 0.00 0.00 0.00 0.02 0.03
5.8: 0.07 0.01 0.00 0.02 0.00 0.00 0.00 0.04 0.03
6.0: 0.11 0.02 0.00 0.04 0.00 0.00 0.00 0.06 0.05
6.2: 0.19 0.04 0.00 0.07 0.00 0.00 0.01 0.11 0.09
6.4: 0.10 0.02 0.00 0.03 0.00 0.00 0.00 0.04 0.06
6.6: 0.03 0.01 0.00 0.01 0.00 0.00 0.00 0.00 0.02
7.0: 0.02 0.00 0.00 0.00 0.00 0.00 0.00 0.01 0.01
7.2: 0.07 0.01 0.00 0.00 0.00 0.00 0.01 0.04 0.02
7.4: 0.20 0.02 0.00 0.00 0.00 0.00 0.03 0.12 0.08
7.6: 0.34 0.03 0.00 0.00 0.00 0.01 0.07 0.18 0.16
7.8: 0.39 0.03 0.00 0.00 0.00 0.01 0.10 0.17 0.22
8.0: 0.41 0.03 0.00 0.00 0.00 0.01 0.11 0.20 0.22
8.2: 0.50 0.03 0.00 0.00 0.00 0.01 0.14 0.25 0.25
8.4: 0.62 0.04 0.00 0.00 0.00 0.01 0.20 0.31 0.31
8.6: 0.64 0.04 0.00 0.00 0.00 0.01 0.21 0.32 0.32
8.8: 0.61 0.04 0.00 0.00 0.00 0.01 0.20 0.30 0.31
9.0: 0.50 0.03 0.00 0.00 0.00 0.01 0.16 0.25 0.25
9.2: 0.46 0.03 0.00 0.00 0.00 0.01 0.15 0.23 0.23
9.4: 0.44 0.03 0.00 0.00 0.00 0.01 0.15 0.22 0.22
9.6: 0.46 0.04 0.00 0.00 0.00 0.01 0.16 0.23 0.23
9.8: 0.58 0.05 0.00 0.00 0.00 0.01 0.20 0.29 0.29
10.0: 0.50 0.04 0.00 0.01 0.00 0.01 0.18 0.25 0.25
10.2: 0.45 0.04 0.00 0.01 0.00 0.01 0.17 0.23 0.23
10.4: 0.49 0.05 0.00 0.01 0.00 0.01 0.19 0.25 0.24
10.6: 0.69 0.06 0.00 0.01 0.00 0.01 0.28 0.35 0.34
10.8: 0.71 0.06 0.00 0.01 0.00 0.01 0.29 0.35 0.36
11.0: 0.48 0.04 0.00 0.01 0.00 0.01 0.19 0.24 0.24
11.2: 0.36 0.03 0.00 0.01 0.00 0.01 0.13 0.17 0.19

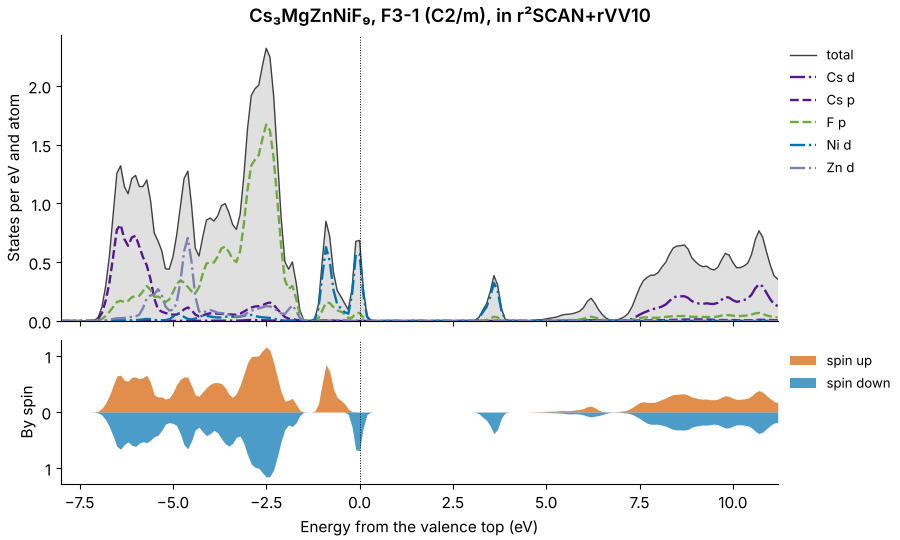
Density of states of F3-1, smeared by 0.1 eV. The gap on the k-mesh is 3.32 eV. The valence top has most weight on Ni d, and the conduction bottom on Ni d. No bands along a path were calculated for this cell of 60 atoms.
